# Thermal expansion and heat capacity: Mn2Si3S9O, polymorph S473

The nominal charges in Mn2Si3S9O are Mn +4, Si +4, S -2 and O -2.

The phonons here are calculated in the learned interatomic potential that was used for the structure search.

A harmonic crystal doesn't expand. A real one does because its frequencies change with strain, so that straining it can lower the phonons' free energy at the cost of some elastic energy. Two routes are taken. The first expands to first order about the static structure, which gives every direction. The second finds the least of the free energy over several volumes, which also gives the bulk modulus against temperature, but it keeps the static shape of the cell at each volume. Neither includes the change of frequency that the phonons' own amplitudes bring.

## Polymorph S473

The structure (Cm, 15 atoms) was taken from DFT and relaxed again in the learned potential, since phonons need a structure at rest in the forces that are used. Its volume went from 20.714 to 20.672 Å³ per atom, a change of −0.2%, and the furthest that an atom moved within the cell was 0.080 Å. The conventional cell is then a = 29.376, b = 3.336 and c = 6.359 Å, with α = 90.0°, β = 95.6° and γ = 90.0°.

The force constants come from moving each of the 15 atoms of the primitive cell by ±0.02 Å along three axes, in a supercell of 1590 atoms. On a mesh of 22×12×4 wave vectors, which avoids Γ, the frequencies reach 33.82 THz and average 8.90 THz. The lowest is 0.18 THz, so none is imaginary.

The mesh's modes are spread as follows, per atom of the crystal. Each mode is divided among the elements by their shares of its kinetic energy.

| Frequency (THz) | All | O | Si | S | Mn |
| --- | --- | --- | --- | --- | --- |
| 0.00 to 1.13 | 0.0341 | 0.0014 | 0.0052 | 0.0195 | 0.0081 |
| 1.13 to 2.25 | 0.1417 | 0.0041 | 0.0171 | 0.0811 | 0.0394 |
| 2.25 to 3.38 | 0.3306 | 0.0138 | 0.0297 | 0.2040 | 0.0830 |
| 3.38 to 4.51 | 0.3505 | 0.0139 | 0.0377 | 0.2257 | 0.0733 |
| 4.51 to 5.64 | 0.2220 | 0.0064 | 0.0286 | 0.1561 | 0.0309 |
| 5.64 to 6.76 | 0.2352 | 0.0089 | 0.0326 | 0.1849 | 0.0088 |
| 6.76 to 7.89 | 0.2994 | 0.0159 | 0.0373 | 0.2085 | 0.0377 |
| 7.89 to 9.02 | 0.2332 | 0.0149 | 0.0140 | 0.1525 | 0.0518 |
| 9.02 to 10.15 | 0.1716 | 0.0266 | 0.0130 | 0.1000 | 0.0320 |
| 10.15 to 11.27 | 0.1576 | 0.0198 | 0.0056 | 0.0989 | 0.0332 |
| 11.27 to 12.40 | 0.0909 | 0.0085 | 0.0044 | 0.0772 | 0.0007 |
| 12.40 to 13.53 | 0.0788 | 0.0024 | 0.0197 | 0.0564 | 0.0002 |
| 13.53 to 14.66 | 0.0573 | 0.0001 | 0.0313 | 0.0258 | 0.0001 |
| 14.66 to 15.78 | 0.1277 | 0.0003 | 0.0754 | 0.0516 | 0.0003 |
| 15.78 to 16.91 | 0.2056 | 0.0010 | 0.0926 | 0.1116 | 0.0003 |
| 16.91 to 18.04 | 0.1034 | 0.0013 | 0.0674 | 0.0346 | 0.0001 |
| 18.04 to 19.17 | 0.0254 | 0.0011 | 0.0171 | 0.0072 | 0.0000 |
| 19.17 to 20.29 | 0.0261 | 0.0025 | 0.0219 | 0.0018 | 0.0000 |
| 20.29 to 21.42 | 0.0424 | 0.0037 | 0.0361 | 0.0026 | 0.0000 |
| 31.57 to 32.70 | 0.0481 | 0.0387 | 0.0093 | 0.0001 | 0.0000 |
| 32.70 to 33.82 | 0.0186 | 0.0146 | 0.0039 | 0.0001 | 0.0000 |

### Heat capacity and entropy

With x = hν/kT, a mode adds k·x²eˣ/(eˣ − 1)² to the heat capacity, k[x/(eˣ − 1) − ln(1 − e⁻ˣ)] to the entropy, and hν/2 + kT ln(1 − e⁻ˣ) to the free energy. These are averaged over the mesh, and given per atom. The mean square frequency is 116.91 THz², which corresponds to a Debye temperature of (h/k)·√(5⟨ν²⟩/3) = 670 K.

| T (K) | Free energy (meV) | Energy (meV) | Entropy (k) | Cv (k) | Cv (J/(g K)) |
| --- | --- | --- | --- | --- | --- |
| 0 | 55.23 | 55.23 | 0.0000 | 0.0000 | 0.0000 |
| 30 | 55.16 | 55.40 | 0.0933 | 0.2164 | 0.0541 |
| 40 | 55.04 | 55.65 | 0.1766 | 0.3723 | 0.0931 |
| 50 | 54.85 | 56.04 | 0.2771 | 0.5345 | 0.1337 |
| 75 | 53.94 | 57.61 | 0.5682 | 0.9199 | 0.2301 |
| 100 | 52.38 | 59.96 | 0.8795 | 1.2506 | 0.3128 |
| 125 | 50.15 | 62.96 | 1.1890 | 1.5246 | 0.3813 |
| 150 | 47.27 | 66.50 | 1.4876 | 1.7499 | 0.4376 |
| 200 | 39.65 | 74.81 | 2.0402 | 2.0859 | 0.5217 |
| 250 | 29.78 | 84.32 | 2.5317 | 2.3132 | 0.5785 |
| 300 | 17.91 | 94.64 | 2.9681 | 2.4699 | 0.6177 |
| 350 | 4.27 | 105.54 | 3.3577 | 2.5810 | 0.6455 |
| 400 | −10.97 | 116.84 | 3.7079 | 2.6618 | 0.6657 |
| 450 | −27.64 | 128.44 | 4.0251 | 2.7221 | 0.6808 |
| 500 | −45.61 | 140.28 | 4.3143 | 2.7681 | 0.6923 |
| 600 | −85.05 | 164.43 | 4.8252 | 2.8322 | 0.7083 |
| 700 | −128.57 | 189.02 | 5.2650 | 2.8734 | 0.7186 |
| 800 | −175.64 | 213.91 | 5.6507 | 2.9013 | 0.7256 |
| 900 | −225.84 | 239.00 | 5.9936 | 2.9210 | 0.7305 |
| 1000 | −278.84 | 264.24 | 6.3021 | 2.9354 | 0.7341 |

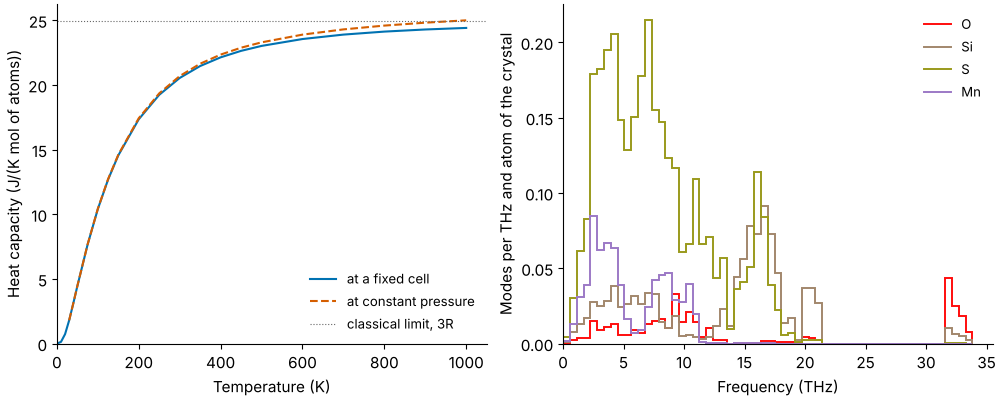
The lattice's heat capacity in S473 (left), and the density of the phonons from which it comes, divided among the elements by their shares of each mode's kinetic energy (right).

### Stiffness

The cell was strained by ±0.6% in each of the six Voigt directions, with shears as engineering strains, and its atoms were relaxed each time. x, y and z are the Cartesian axes in which the conventional cell's unit vectors are a = (−1.000, 0.000, 0.000), b = (0.000, 1.000, 0.000), c = (0.098, 0.000, −0.995). Stresses are in GPa, and positive in tension.

| Strain | xx | yy | zz | yz | xz | xy | Energy (meV/atom) | Largest shift (Å) |
| --- | --- | --- | --- | --- | --- | --- | --- | --- |
| +xx | 0.456 | 0.071 | 0.078 | 0.000 | −0.019 | 0.000 | 0.178 | 0.029 |
| −xx | −0.475 | −0.076 | −0.084 | 0.000 | 0.023 | 0.000 | 0.183 | 0.027 |
| +yy | 0.072 | 0.841 | 0.056 | 0.000 | −0.001 | 0.000 | 0.327 | 0.007 |
| −yy | −0.075 | −0.871 | −0.059 | 0.000 | 0.000 | 0.000 | 0.335 | 0.007 |
| +zz | 0.078 | 0.055 | 0.134 | 0.000 | 0.010 | 0.000 | 0.053 | 0.015 |
| −zz | −0.083 | −0.060 | −0.149 | 0.000 | −0.011 | 0.000 | 0.057 | 0.015 |
| +yz | 0.000 | 0.000 | −0.002 | 0.043 | 0.000 | 0.006 | 0.017 | 0.012 |
| −yz | 0.000 | 0.000 | −0.002 | −0.043 | 0.000 | −0.006 | 0.016 | 0.012 |
| +xz | −0.021 | −0.001 | 0.009 | 0.000 | 0.028 | 0.000 | 0.011 | 0.012 |
| −xz | 0.020 | 0.000 | −0.012 | 0.000 | −0.027 | 0.000 | 0.011 | 0.012 |
| +xy | 0.000 | 0.001 | 0.000 | 0.006 | 0.000 | 0.112 | 0.043 | 0.009 |
| −xy | 0.000 | 0.001 | 0.000 | −0.006 | 0.000 | −0.112 | 0.043 | 0.009 |

Each column of the stiffness is the difference between two such stresses over 0.012. So C₁₁ = (0.456 − (−0.475))/0.012 = 77.5 GPa. Making the matrix symmetric and giving it the relaxed structure's symmetry changes no entry by more than 0.1 GPa.

| C (GPa) | xx | yy | zz | yz | xz | xy |
| --- | --- | --- | --- | --- | --- | --- |
| xx | 77.5 | 12.3 | 13.5 | 0.0 | −3.5 | 0.0 |
| yy | 12.3 | 142.7 | 9.6 | 0.0 | −0.1 | 0.0 |
| zz | 13.5 | 9.6 | 23.6 | 0.0 | 1.7 | 0.0 |
| yz | 0.0 | 0.0 | 0.0 | 7.1 | 0.0 | 0.9 |
| xz | −3.5 | −0.1 | 1.7 | 0.0 | 4.6 | 0.0 |
| xy | 0.0 | 0.0 | 0.0 | 0.9 | 0.0 | 18.6 |

Its least eigenvalue is 4.1 GPa, so it resists every strain. Its inverse is the compliance S, and one over the sum of S's upper left nine entries is the static bulk modulus under even pressure, 21.0 GPa.

### Grüneisen parameters

The force constants were calculated again in each of the twelve strained cells. A mode with eigenvector e and angular frequency ω then has γᵢ = −⟨e|∂D/∂εᵢ|e⟩/(2ω²) = −∂ln ω/∂εᵢ, where D is the dynamical matrix, and its volume parameter is the mean of γ along x, y and z. The optical modes at Γ are these. Each tensor is given the relaxed structure's symmetry, since a supercell can have less. Modes within 0.005 THz share their mean. No separate long-range electric term is added to the phonons, so the splitting of longitudinal from transverse optical modes is missing at Γ and rough near it.

| Mode | THz | Mostly | γ xx | γ yy | γ zz | γ volume |
| --- | --- | --- | --- | --- | --- | --- |
| 4 | 1.29 | S 55% | 3.07 | 0.31 | 1.01 | 1.46 |
| 5 | 1.65 | S 65% | 2.19 | 0.32 | 1.13 | 1.21 |
| 6 | 1.69 | S 51% | 0.02 | −0.55 | 0.80 | 0.09 |
| 7 | 1.81 | S 64% | −0.17 | −0.95 | 0.11 | −0.34 |
| 8 | 2.44 | S 61% | 5.69 | 0.85 | −0.04 | 2.17 |
| 9 | 2.78 | S 77% | 3.83 | 1.02 | 0.17 | 1.67 |
| 10 | 2.83 | S 59% | −0.20 | −0.74 | 0.34 | −0.20 |
| 11 | 3.19 | S 65% | 1.14 | −0.03 | 0.64 | 0.58 |
| 12 | 3.45 | S 90% | 0.64 | 0.30 | 0.30 | 0.42 |
| 13 | 3.73 | S 48% | 0.72 | 0.23 | 0.14 | 0.37 |
| 14 | 3.94 | S 62% | −0.46 | 0.20 | −0.15 | −0.14 |
| 15 | 4.12 | S 71% | 0.77 | 0.20 | 0.37 | 0.45 |
| 16 | 4.25 | S 64% | 0.21 | 0.04 | 0.14 | 0.13 |
| 17 | 4.49 | S 73% | 0.26 | 0.21 | 0.19 | 0.22 |
| 18 | 5.66 | S 82% | 0.69 | 0.40 | 0.12 | 0.40 |
| 19 | 6.12 | S 96% | 1.02 | 0.16 | 0.37 | 0.52 |
| 20 | 6.33 | S 88% | 1.88 | 0.33 | 1.14 | 1.11 |
| 21 | 6.84 | S 72% | 0.48 | 0.32 | 0.06 | 0.29 |
| 22 | 6.94 | S 71% | 0.26 | 0.07 | 0.02 | 0.12 |
| 23 | 6.95 | S 90% | 0.92 | 0.62 | 0.10 | 0.54 |
| 24 | 7.46 | S 52% | 0.88 | 0.47 | 0.18 | 0.51 |
| 25 | 7.72 | O 41% | 0.59 | −0.33 | 0.03 | 0.10 |
| 26 | 7.83 | S 57% | 1.39 | −0.03 | 0.45 | 0.60 |
| 27 | 7.89 | S 69% | 0.93 | 0.83 | 0.15 | 0.64 |
| 28 | 8.12 | S 63% | 1.05 | 0.91 | 0.37 | 0.78 |
| 29 | 9.31 | S 62% | 1.36 | 1.21 | 0.31 | 0.96 |
| 30 | 9.70 | S 52% | 0.52 | 0.64 | 0.12 | 0.43 |
| 31 | 9.70 | S 53% | 0.52 | 0.64 | 0.12 | 0.43 |
| 32 | 10.87 | S 50% | 0.58 | 1.15 | 0.07 | 0.60 |
| 33 | 11.36 | S 89% | 0.64 | 0.77 | 0.23 | 0.55 |
| 34 | 12.13 | S 83% | 0.50 | 0.69 | 0.09 | 0.43 |
| 35 | 13.20 | Si 55% | −0.12 | 1.85 | 0.19 | 0.64 |
| 36 | 13.32 | S 77% | 0.04 | 0.75 | 0.22 | 0.34 |
| 37 | 14.07 | Si 55% | −0.15 | 1.56 | −0.05 | 0.46 |
| 38 | 14.35 | Si 54% | 0.24 | 1.69 | 0.18 | 0.70 |
| 39 | 16.52 | S 91% | −0.03 | 0.06 | 0.06 | 0.03 |
| 40 | 17.06 | Si 53% | 0.33 | 0.24 | 0.18 | 0.25 |
| 41 | 17.67 | Si 66% | 0.27 | 0.94 | 0.00 | 0.40 |
| 42 | 17.96 | Si 66% | 0.16 | 0.44 | 0.12 | 0.24 |
| 43 | 18.79 | Si 68% | 0.37 | 0.61 | 0.02 | 0.34 |
| 44 | 21.18 | Si 84% | 0.58 | 0.52 | 0.00 | 0.37 |
| 45 | 33.49 | O 78% | 0.02 | 0.13 | 0.16 | 0.10 |

Over the whole mesh, with the branches numbered by frequency at each wave vector:

| Branch | Range (THz) | Mean γ | Its standard deviation | Heat capacity at 300 K (k) | Mostly |
| --- | --- | --- | --- | --- | --- |
| 1 | 0.18 to 2.57 | 1.73 | 0.74 | 0.994 | S 48% |
| 2 | 0.41 to 2.77 | 1.03 | 0.92 | 0.991 | S 60% |
| 3 | 0.58 to 2.93 | 0.93 | 0.79 | 0.989 | S 55% |
| 4 | 1.17 to 3.32 | 1.50 | 0.84 | 0.986 | S 65% |
| 5 | 1.36 to 3.61 | 0.98 | 0.54 | 0.983 | S 61% |
| 6 | 1.75 to 3.93 | 0.96 | 0.44 | 0.981 | S 61% |
| 7 | 1.96 to 4.03 | 1.03 | 0.40 | 0.979 | S 67% |
| 8 | 2.26 to 4.14 | 0.77 | 0.49 | 0.976 | S 69% |
| 9 | 2.58 to 4.28 | 0.55 | 0.41 | 0.973 | S 69% |
| 10 | 2.71 to 4.40 | 0.56 | 0.27 | 0.970 | S 59% |
| 11 | 3.08 to 4.66 | 0.49 | 0.16 | 0.967 | S 60% |
| 12 | 3.28 to 4.81 | 0.45 | 0.17 | 0.964 | S 64% |
| 13 | 3.46 to 4.98 | 0.44 | 0.14 | 0.961 | S 66% |
| 14 | 3.97 to 5.38 | 0.35 | 0.12 | 0.955 | S 65% |
| 15 | 4.17 to 5.57 | 0.49 | 0.19 | 0.949 | S 71% |
| 16 | 4.26 to 6.03 | 0.50 | 0.21 | 0.940 | S 73% |
| 17 | 4.49 to 6.22 | 0.49 | 0.17 | 0.933 | S 74% |
| 18 | 5.39 to 6.41 | 0.62 | 0.22 | 0.926 | S 79% |
| 19 | 5.66 to 6.73 | 0.77 | 0.20 | 0.918 | S 83% |
| 20 | 6.15 to 7.09 | 0.54 | 0.13 | 0.908 | S 80% |
| 21 | 6.58 to 7.26 | 0.46 | 0.11 | 0.903 | S 74% |
| 22 | 6.87 to 7.45 | 0.44 | 0.15 | 0.897 | S 73% |
| 23 | 6.99 to 7.93 | 0.54 | 0.15 | 0.887 | S 70% |
| 24 | 7.33 to 8.04 | 0.54 | 0.17 | 0.882 | S 66% |
| 25 | 7.72 to 8.13 | 0.59 | 0.17 | 0.876 | S 66% |
| 26 | 7.81 to 8.82 | 0.75 | 0.13 | 0.863 | S 63% |
| 27 | 7.87 to 9.09 | 0.64 | 0.22 | 0.857 | S 67% |
| 28 | 8.00 to 9.18 | 0.52 | 0.28 | 0.851 | S 54% |
| 29 | 8.77 to 9.46 | 0.66 | 0.23 | 0.839 | S 64% |
| 30 | 9.30 to 9.80 | 0.42 | 0.13 | 0.825 | S 56% |
| 31 | 9.79 to 10.66 | 0.43 | 0.10 | 0.802 | S 50% |
| 32 | 10.48 to 10.88 | 0.46 | 0.12 | 0.787 | S 54% |
| 33 | 11.03 to 11.70 | 0.49 | 0.03 | 0.768 | S 93% |
| 34 | 11.77 to 12.39 | 0.45 | 0.02 | 0.742 | S 82% |
| 35 | 12.69 to 13.27 | 0.42 | 0.05 | 0.708 | S 75% |
| 36 | 13.22 to 14.85 | 0.62 | 0.05 | 0.660 | Si 53% |
| 37 | 14.09 to 15.55 | 0.53 | 0.04 | 0.631 | Si 62% |
| 38 | 14.37 to 15.86 | 0.57 | 0.07 | 0.619 | Si 57% |
| 39 | 15.83 to 16.57 | 0.13 | 0.11 | 0.589 | S 87% |
| 40 | 16.09 to 17.16 | 0.34 | 0.10 | 0.579 | Si 54% |
| 41 | 16.20 to 17.65 | 0.34 | 0.04 | 0.569 | Si 63% |
| 42 | 16.49 to 17.94 | 0.40 | 0.09 | 0.556 | Si 68% |
| 43 | 17.13 to 19.22 | 0.30 | 0.03 | 0.526 | Si 68% |
| 44 | 20.08 to 21.19 | 0.33 | 0.03 | 0.436 | Si 85% |
| 45 | 31.68 to 33.82 | 0.14 | 0.02 | 0.154 | O 80% |

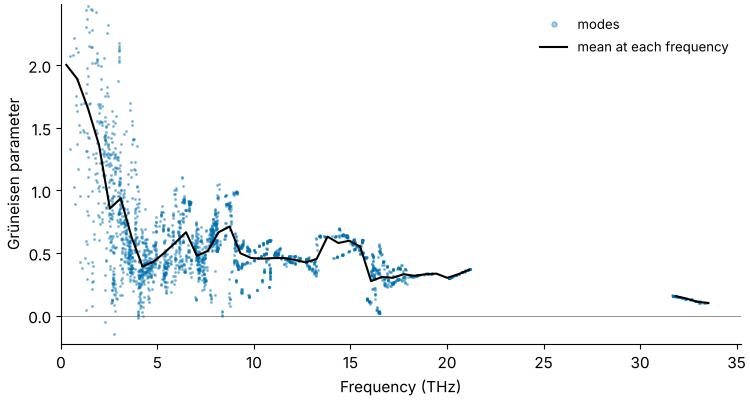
The volume Grüneisen parameters of 2,500 modes of S473 picked at random from the mesh, of which 17 lie outside the plot. A positive one softens as the crystal swells. Modes with a negative one hold 0.4% of the heat capacity at 300 K.

### Expansion to first order

Warming at a fixed cell builds up a thermal pressure, positive in compression, whose slope with temperature is Σ c·γᵢ/V over the modes, where c is a mode's heat capacity. Letting the cell yield turns that into α = S·Σ c·γ/V. At 300 K, Cv = 2.4699 k per atom and V = 20.672 Å³ per atom, so Cv/V = 1.6497 MPa/K.

| Direction | γ, weighted by heat capacity | Thermal pressure's slope (MPa/K) | α (10⁻⁶/K) |
| --- | --- | --- | --- |
| xx | 0.858 | 1.416 | 14.00 |
| yy | 0.590 | 0.974 | 4.20 |
| zz | 0.443 | 0.730 | 21.11 |
| yz | 0.000 | 0.000 | 0.00 |
| xz | −0.003 | −0.006 | 1.62 |
| xy | 0.000 | 0.000 | 0.00 |

The first three add up to a volume coefficient of 39.3×10⁻⁶/K, and the shears are engineering strains. The tensor's principal values are 4.2, 13.9, 21.2×10⁻⁶/K. Zero-point motion alone swells the static cell by 0.56% in volume. The heat capacity at constant pressure adds T·V·α·C·α, which is 0.0177 k per atom at 300 K.

| T (K) | γ = αBV/Cv | α along a (10⁻⁶/K) | along b | along c | α volume | Volume over the static one (%) | Cp (J/(K mol of atoms)) |
| --- | --- | --- | --- | --- | --- | --- | --- |
| 30 | 1.550 | 1.73 | −0.68 | 9.91 | 10.68 | 0.574 | 1.800 |
| 40 | 1.230 | 3.08 | −0.74 | 12.59 | 14.57 | 0.587 | 3.098 |
| 50 | 1.047 | 4.29 | −0.66 | 14.59 | 17.81 | 0.603 | 4.449 |
| 75 | 0.815 | 6.79 | −0.12 | 17.60 | 23.86 | 0.655 | 7.662 |
| 100 | 0.704 | 8.71 | 0.60 | 19.03 | 28.02 | 0.721 | 10.422 |
| 125 | 0.639 | 10.14 | 1.31 | 19.74 | 31.02 | 0.795 | 12.713 |
| 150 | 0.597 | 11.21 | 1.96 | 20.13 | 33.24 | 0.875 | 14.600 |
| 200 | 0.546 | 12.62 | 2.99 | 20.53 | 36.24 | 1.049 | 17.425 |
| 250 | 0.517 | 13.46 | 3.71 | 20.74 | 38.09 | 1.236 | 19.347 |
| 300 | 0.500 | 14.00 | 4.20 | 20.88 | 39.31 | 1.429 | 20.683 |
| 350 | 0.489 | 14.36 | 4.55 | 20.98 | 40.14 | 1.628 | 21.639 |
| 400 | 0.481 | 14.60 | 4.79 | 21.07 | 40.73 | 1.830 | 22.344 |
| 450 | 0.475 | 14.78 | 4.97 | 21.14 | 41.17 | 2.035 | 22.878 |
| 500 | 0.471 | 14.91 | 5.11 | 21.20 | 41.49 | 2.242 | 23.292 |
| 600 | 0.465 | 15.08 | 5.29 | 21.29 | 41.94 | 2.659 | 23.888 |
| 700 | 0.462 | 15.19 | 5.41 | 21.35 | 42.23 | 3.080 | 24.293 |
| 800 | 0.459 | 15.26 | 5.49 | 21.40 | 42.42 | 3.503 | 24.587 |
| 900 | 0.458 | 15.31 | 5.54 | 21.43 | 42.56 | 3.928 | 24.813 |
| 1000 | 0.457 | 15.35 | 5.58 | 21.46 | 42.66 | 4.354 | 24.994 |

Under 30 K the mesh is too coarse for the few modes that count.

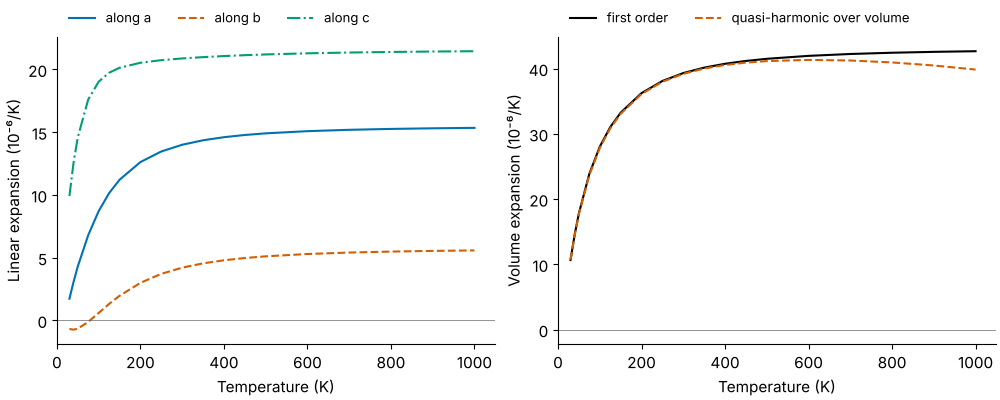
The coefficients of thermal expansion of S473, along the conventional cell's axes to first order (left) and of its volume (right). The quasi-harmonic curve ends where its least free energy leaves the volumes in the fit, or at 1,000 K.

### The quasi-harmonic approximation over volume

At each of these volumes the cell's shape and the atoms were relaxed in the static potential, and the phonons were calculated again. Energies are in meV per atom, the static one being measured from the static minimum.

| Change (%) | Volume (Å³/atom) | Static energy | Static pressure (GPa) | Lowest mode (THz) | Mean (THz) | Phonons' free energy at 0 K | 300 K | 600 K | 900 K | In the fit |
| --- | --- | --- | --- | --- | --- | --- | --- | --- | --- | --- |
| −3.5 | 19.948 | 1.93 | 0.921 | 0.23 | 9.003 | 55.85 | 19.39 | −82.33 | −221.82 | yes |
| −2.0 | 20.258 | 0.59 | 0.479 | 0.21 | 8.956 | 55.56 | 18.73 | −83.54 | −223.60 | yes |
| −1.0 | 20.465 | 0.14 | 0.225 | 0.20 | 8.928 | 55.39 | 18.31 | −84.31 | −224.74 | yes |
| 0.0 | 20.672 | 0.00 | 0.000 | 0.18 | 8.902 | 55.22 | 17.91 | −85.05 | −225.84 | yes |
| 1.0 | 20.878 | 0.13 | −0.196 | 0.15 | 8.879 | 55.08 | 17.54 | −85.75 | −226.87 | yes |
| 2.0 | 21.085 | 0.49 | −0.364 | 0.12 | 8.858 | 54.95 | 17.18 | −86.41 | −227.84 | yes |
| 3.5 | 21.395 | 1.41 | −0.569 | 0.11 | 8.832 | 54.79 | 16.71 | −87.29 | −229.15 | yes |
| 5.0 | 21.705 | 2.66 | −0.721 | 0.08 | 8.810 | 54.65 | 16.31 | −88.05 | −230.27 | yes |
| 7.0 | 22.119 | 4.70 | −0.848 | 0.03i | 8.790 | 54.53 | 15.85 | −88.93 | −231.57 | no |
| 9.5 | 22.635 | 7.57 | −0.931 | 0.04i | 8.773 | 54.42 | 15.37 | −89.85 | −232.94 | no |

Modes that are imaginary or under 0.1 THz are left out of the sums, and take their entropy with them. So the fit uses the longest run of volumes round the static one in which a real lowest mode keeps a third of its frequency, the share that is left out changes by under 0.05%, the cell relaxed, and the results lie on smooth curves.

The static energy is fitted by a third-order Birch–Murnaghan curve, which gives the calculated pressures within 0.01 GPa, and the phonons' free energy by a parabola, which misses it at 300 K by at most 0.008 meV per atom. Their sum F is least at the equilibrium volume. There B = V·∂²F/∂V², α = (∂s/∂V)/B with s the entropy, and Cp = Cv + T·V·B·α².

| T (K) | Volume (Å³/atom) | B (GPa) | α volume (10⁻⁶/K) | The same to first order | Cp (J/(K mol of atoms)) |
| --- | --- | --- | --- | --- | --- |
| 0 | 20.7845 | 20.6 | 0.0 | 0.0 | 0.000 |
| 50 | 20.7933 | 20.4 | 17.7 | 17.8 | 4.471 |
| 75 | 20.8043 | 20.3 | 23.7 | 23.9 | 7.684 |
| 100 | 20.8175 | 20.2 | 27.8 | 28.0 | 10.443 |
| 125 | 20.8328 | 20.1 | 30.8 | 31.0 | 12.731 |
| 150 | 20.8495 | 19.9 | 33.1 | 33.2 | 14.615 |
| 200 | 20.8860 | 19.6 | 36.1 | 36.2 | 17.432 |
| 250 | 20.9246 | 19.4 | 38.0 | 38.1 | 19.343 |
| 300 | 20.9650 | 19.1 | 39.2 | 39.3 | 20.667 |
| 350 | 21.0068 | 18.8 | 40.0 | 40.1 | 21.612 |
| 400 | 21.0489 | 18.6 | 40.5 | 40.7 | 22.304 |
| 450 | 21.0920 | 18.3 | 40.9 | 41.2 | 22.824 |
| 500 | 21.1350 | 18.1 | 41.1 | 41.5 | 23.225 |
| 600 | 21.2225 | 17.6 | 41.3 | 41.9 | 23.791 |
| 700 | 21.3103 | 17.2 | 41.2 | 42.2 | 24.164 |
| 800 | 21.3982 | 16.9 | 40.9 | 42.4 | 24.423 |
| 900 | 21.4856 | 16.5 | 40.5 | 42.6 | 24.609 |
| 1000 | 21.5721 | 16.2 | 39.8 | 42.7 | 24.748 |

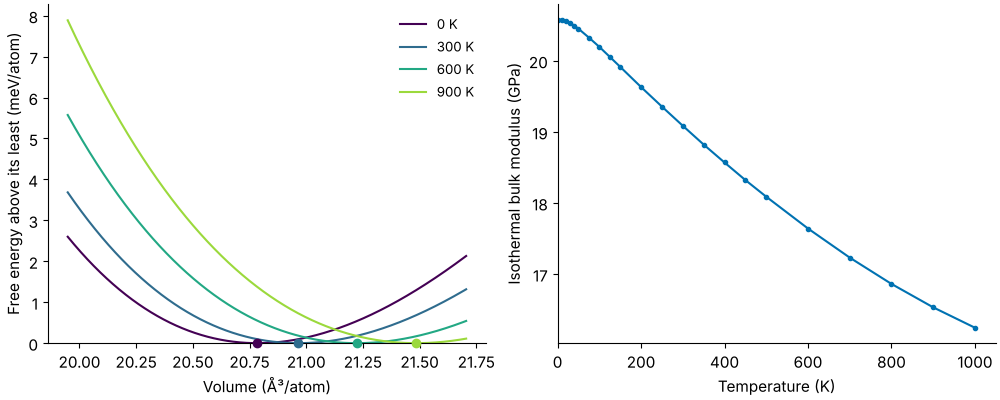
The fitted quasi-harmonic free energy of S473 against volume, each curve measured from its own lowest value, with a dot on each minimum that lies inside the range (left). The bulk modulus is the curvature at the minimum (right).

### Error bars

The first-order calculation was repeated with a supercell of 705 atoms, a mesh of 16×8×4 and strains of ±1.0%. Its lowest mode is 0.23 THz. At 300 K the two runs give the following.

| Run | α along a (10⁻⁶/K) | along b | along c | α volume | γ = αBV/Cv | Static B (GPa) | Cp (J/(K mol of atoms)) | Entropy (J/(K mol of atoms)) |
| --- | --- | --- | --- | --- | --- | --- | --- | --- |
| Main | 14.00 | 4.20 | 20.88 | 39.31 | 0.50 | 20.99 | 20.68 | 24.68 |
| Repeated | 13.92 | 4.23 | 21.07 | 39.13 | 0.50 | 21.07 | 20.68 | 24.68 |

The fit over volume was repeated without an outer volume.

| Fit | B (GPa) | α volume (10⁻⁶/K) |
| --- | --- | --- |
| All volumes | 19.09 | 39.19 |
| Without the smallest | 19.26 | 39.02 |
| Without the largest | 19.04 | 39.85 |

The potential was tested against r²SCAN+rVV10 (with parallel spins, and U = 1.80 eV on Mn, from the calculation of U) in a cell of 30 atoms of S473, at rest and with every atom moved at random by about 0.06 Å along each axis, one way and then the opposite way. The part of the forces that changes sign is harmonic, and the part that keeps its sign is anharmonic.

| Part | DFT's rms force (eV/Å) | The potential's over DFT's, by least squares | Rms miss |
| --- | --- | --- | --- |
| Harmonic | 1.2123 | 1.02 | 3% |
| Anharmonic | 0.2686 | 1.01 | 4% |

Scaling each set of constants to match DFT gives a further row. The expansion goes as the cubic constants over the square of the harmonic ones, γ as their plain ratio, B as the harmonic ones, and the entropy as −1.5R times their logarithm.

| Value | Source | Arithmetic | Change |
| --- | --- | --- | --- |
| Volume expansion, first order (10⁻⁶/K) | supercell, mesh and strain | 39.13 − 39.31 | −0.18 |
| Volume expansion, first order (10⁻⁶/K) | the two theories | 39.19 − 39.31 | −0.12 |
| Volume expansion, first order (10⁻⁶/K) | the potential against DFT | 39.31 × (1.02²/1.01 − 1) | 1.18 |
| Volume expansion, quasi-harmonic over volume (10⁻⁶/K) | the two theories | 39.31 − 39.19 | 0.12 |
| Volume expansion, quasi-harmonic over volume (10⁻⁶/K) | the fit's range | 39.85 − 39.19 | 0.66 |
| Volume expansion, quasi-harmonic over volume (10⁻⁶/K) | the potential against DFT | 39.19 × (1.02²/1.01 − 1) | 1.18 |
| Grüneisen parameter, αBV/Cv | supercell, mesh and strain | 0.50 − 0.50 | 0.00 |
| Grüneisen parameter, αBV/Cv | the two theories | −0.12 × 0.0127, which is BV/Cv in 10⁶ K | 0.00 |
| Grüneisen parameter, αBV/Cv | the potential against DFT | 0.50 × (1.02/1.01 − 1) | 0.00 |
| Cp (J/(K mol of atoms)) | supercell, mesh and strain | 20.68 − 20.68 | 0.00 |
| Cp (J/(K mol of atoms)) | the expansion's bar | 2 × 1.20/39.31 × 0.15, which is Cp − Cv | 0.01 |
| Vibrational entropy (J/(K mol of atoms)) | supercell, mesh and strain | 24.68 − 24.68 | 0.00 |
| Vibrational entropy (J/(K mol of atoms)) | the potential against DFT | 1.5R × ln 1.02 | 0.25 |
| Static bulk modulus (GPa) | supercell, mesh and strain | 21.07 − 20.99 | 0.08 |
| Static bulk modulus (GPa) | the potential against DFT | 20.99 × (1/1.02 − 1) | −0.41 |
| Bulk modulus, quasi-harmonic over volume (GPa) | the fit's range | 19.26 − 19.09 | 0.17 |
| Bulk modulus, quasi-harmonic over volume (GPa) | the potential against DFT | 19.09 × (1/1.02 − 1) | −0.37 |

A value's bar is the root of the sum of the squares of its changes, and at least one in the last place that is printed.

## The polymorph's values

| At 300 K | Value | Error bar | The bar covers |
| --- | --- | --- | --- |
| Volume expansion, first order (10⁻⁶/K) | 39.3 | ±1.2 | supercell, mesh and strain; the two theories; the potential against DFT |
| Volume expansion, quasi-harmonic over volume (10⁻⁶/K) | 39.2 | ±1.4 | the two theories; the fit's range; the potential against DFT |
| Grüneisen parameter, αBV/Cv | 0.50 | ±0.01 | supercell, mesh and strain; the two theories; the potential against DFT |
| Cp (J/(K mol of atoms)) | 20.68 | ±0.01 | supercell, mesh and strain; the expansion's bar |
| Vibrational entropy (J/(K mol of atoms)) | 24.68 | ±0.25 | supercell, mesh and strain; the potential against DFT |
| Static bulk modulus (GPa) | 21.0 | ±0.4 | supercell, mesh and strain; the potential against DFT |
| Bulk modulus, quasi-harmonic over volume (GPa) | 19.1 | ±0.4 | the fit's range; the potential against DFT |
| Cp (J/(g K)) | 0.622 | ±0.001 | supercell, mesh and strain; the expansion's bar |
| Debye temperature of the hot limit, from the mean square frequency (K) | 670 | not calculated | nothing |

The linear expansion of S473 at 300 K, to first order and in 10⁻⁶/K, is:

| Run | Along a | Along b | Along c | Least principal value | Middle | Greatest |
| --- | --- | --- | --- | --- | --- | --- |
| Main | 14.0 | 4.2 | 20.9 | 4.2 | 13.9 | 21.2 |
| Repeated with other settings | 13.9 | 4.2 | 21.1 | 4.2 | 13.8 | 21.1 |

No bar covers anharmonicity beyond the quasi-harmonic level or the functional's error. The test against DFT enters only as overall ratios of the forces in a fixed cell, and strains nothing, so the potential's error can be far over these bars, most of all in the bulk modulus. The potential has no spins, so magnetic order, its heat capacity and its coupling to the lattice are left out. No separate long-range electric term is added to the phonons, so the splitting of longitudinal from transverse optical modes is missing at Γ and rough near it. Values above room temperature assume that the phase survives.
